# The statistical mechanics of Cs2KZn6H12Au3N6O30

The nominal charges in Cs2KZn6H12Au3N6O30 are Cs +1, K +1, Zn +2, H +1, Au +1, N +5 and O -2. This works out the orderings within each of its polymorphs, which polymorph is lowest at each temperature, and whether it would split into other compounds. These energies come from a learned interatomic potential, not from DFT, and are for static structures at zero pressure. Heights are in meV per atom above the lowest state that the search found. A structure is given by its space group, its conventional cell in Å and degrees, and one atom of each site, with its Wyckoff position and fractional coordinates. Wave vectors and meshes refer to the primitive cell that was calculated, which isn't always the one printed. An atom's neighbours are those within 1.2 times the distance of its nearest, with each distance scaled by the two atoms' covalent radii, and any within the sum of those radii.

## Exchanges

The energy in eV to exchange two atoms and relax, from the cheapest to the dearest exchange tried:
In S1, in a cell of 60 atoms: H with N, 3.01 to 6.76; H with K, 0.46 to 7.18; H with Zn, 0.58 to 2.19; H with Cs, 5.29 to 6.34; H with Au, 0.42 to 1.34; N with Zn, 4.71 to 9.83; N with Au, 3.39 to 8.07; K with Zn, 1.07 to 1.93; K with Cs, 0.13 to 0.15; K with Au, 1.21 to 1.68; Zn with Cs, 1.43 to 3.19; Zn with Au, 0.87 to 2.41; Cs with Au, 1.62 to 2.18.
In S8, in a cell of 60 atoms: H with N, 3.40 to 9.69; H with K, 4.33 to 6.72; H with Zn, 0.92 to 1.91; H with Cs, 3.34 to 6.43; H with Au, 0.38 to 1.42; N with Zn, 4.82 to 10.78; N with Au, 6.03 to 8.64; K with Zn, 1.50 to 2.00; K with Cs, 0.09; K with Au, 1.22 to 1.27; Zn with Cs, 2.50 to 3.63; Zn with Au, 0.72 to 1.47; Cs with Au, 0.77 to 2.98.
In S9, in a cell of 60 atoms: H with N, 3.34 to 7.09; H with K, 4.77 to 6.96; H with Zn, 0.79 to 2.11; H with Cs, 5.50 to 6.03; H with Au, 0.59 to 1.59; N with Zn, 4.75 to 7.27; N with Au, 5.36 to 8.48; K with Zn, 1.44 to 2.53; K with Cs, 0.15 to 0.21; K with Au, 1.16 to 1.65; Zn with Cs, 1.94 to 3.94; Zn with Au, 0.82 to 1.57; Cs with Au, 0.39 to 2.60.
In S3557, in a cell of 60 atoms: H with N, 0.74 to 4.86; H with K, 0.38 to 7.00; H with Zn, -0.97 to 2.08; H with Cs, 1.60 to 3.85; H with Au, -0.67 to 2.47; N with K, 3.75; N with Zn, 0.05 to 6.27; N with Cs, 8.07 to 8.99; N with Au, -1.43 to 4.88; K with Zn, -1.31 to 1.38; K with Cs, -1.06 to 0.47; K with Au, -0.62 to 0.23; Zn with Cs, -2.01 to 3.03; Zn with Au, -2.97 to 2.85; Cs with Au, -1.96 to 3.68.

## Framework F1

Framework F1 was taken from state S1. In its cell of 60 atoms, K, Cs and Au share sites, which gives 60 arrangements. With the shared sites taken as alike it has space group P1, and 1 symmetry operations map the cell on itself. Symmetry leaves 60 distinct ones, and all were relaxed. In 54 the atoms left the framework as they relaxed. Most random orderings don't keep this framework.

At 300 K, kT = 0.02585 eV. For F1, the 10 largest terms g exp(−ΔE/kT), with ΔE in eV for the cell of 60 atoms above its lowest ordering, and g the number of arrangements that an ordering stands for:
1 × exp(−0.0000/0.02585) = 1
1 × exp(−0.1273/0.02585) = 0.007263
1 × exp(−0.1489/0.02585) = 0.003157
1 × exp(−1.2322/0.02585) = 1.993e-21
1 × exp(−1.3466/0.02585) = 2.385e-23
1 × exp(−1.3515/0.02585) = 1.976e-23
1 × exp(−1.5212/0.02585) = 2.788e-26
1 × exp(−1.6189/0.02585) = 6.358e-28
1 × exp(−1.6612/0.02585) = 1.238e-28
1 × exp(−1.6872/0.02585) = 4.532e-29
The other 50 orderings add 0.
Z = 1.01, so F = −kT ln Z = -0.0003 eV for the cell, or 0.00 meV/atom. The mean ΔE is 0.0014 eV, so S = ln Z + ⟨ΔE⟩/kT = 0.010 + 0.053 = 0.064 k for the cell, against ln 60 = 4.094 k for a random arrangement.

At 900 K, kT = 0.07756 eV. For F1, the 10 largest terms g exp(−ΔE/kT), with ΔE in eV for the cell of 60 atoms above its lowest ordering, and g the number of arrangements that an ordering stands for:
1 × exp(−0.0000/0.07756) = 1
1 × exp(−0.1273/0.07756) = 0.1937
1 × exp(−0.1489/0.07756) = 0.1467
1 × exp(−1.2322/0.07756) = 1.259e-07
1 × exp(−1.3466/0.07756) = 2.878e-08
1 × exp(−1.3515/0.07756) = 2.704e-08
1 × exp(−1.5212/0.07756) = 3.032e-09
1 × exp(−1.6189/0.07756) = 8.599e-10
1 × exp(−1.6612/0.07756) = 4.984e-10
1 × exp(−1.6872/0.07756) = 3.565e-10
The other 50 orderings add 9.357e-10.
Z = 1.34, so F = −kT ln Z = -0.0227 eV for the cell, or -0.38 meV/atom. The mean ΔE is 0.0347 eV, so S = ln Z + ⟨ΔE⟩/kT = 0.293 + 0.447 = 0.740 k for the cell, against ln 60 = 4.094 k for a random arrangement.

For F1 against temperature: the mean energy and the free energy of the arrangements (meV/atom above the lowest state, without vibrations), their entropy and heat capacity (k per atom), the lowest ordering's share, and the Warren–Cowley parameters of nearest shared sites (K-Cs, K-Au, Cs-Au), which are negative where unlike neighbours are commoner than by chance. Where the atoms' sizes differ much, that shell can miss the longer bonds, and since the parameters are normalised by the overall composition they can then pass their usual bounds. An ordering's symmetry copies count as arrangements here. A random arrangement's entropy is 0.068 k per atom.
100 K: E 0.0, F 0.0, S 0.000, C 0.000, lowest 100%, α 1.00 1.00 1.00
200 K: E 0.0, F 0.0, S 0.000, C 0.001, lowest 100%, α 1.00 1.00 1.00
300 K: E 0.0, F 0.0, S 0.001, C 0.005, lowest 99%, α 1.00 1.00 1.00
450 K: E +0.1, F 0.0, S 0.004, C 0.011, lowest 94%, α 1.00 1.00 1.00
600 K: E +0.3, F -0.1, S 0.008, C 0.013, lowest 88%, α 1.00 1.00 1.00
750 K: E +0.4, F -0.2, S 0.010, C 0.012, lowest 81%, α 1.00 1.00 1.00
900 K: E +0.6, F -0.4, S 0.012, C 0.010, lowest 75%, α 1.00 1.00 1.00
1050 K: E +0.7, F -0.5, S 0.014, C 0.008, lowest 70%, α 1.00 1.00 1.00
1200 K: E +0.8, F -0.7, S 0.015, C 0.007, lowest 65%, α 1.00 1.00 1.00
1500 K: E +0.9, F -1.1, S 0.016, C 0.005, lowest 59%, α 1.00 1.00 1.00
1800 K: E +1.0, F -1.6, S 0.017, C 0.004, lowest 55%, α 1.00 1.00 1.00

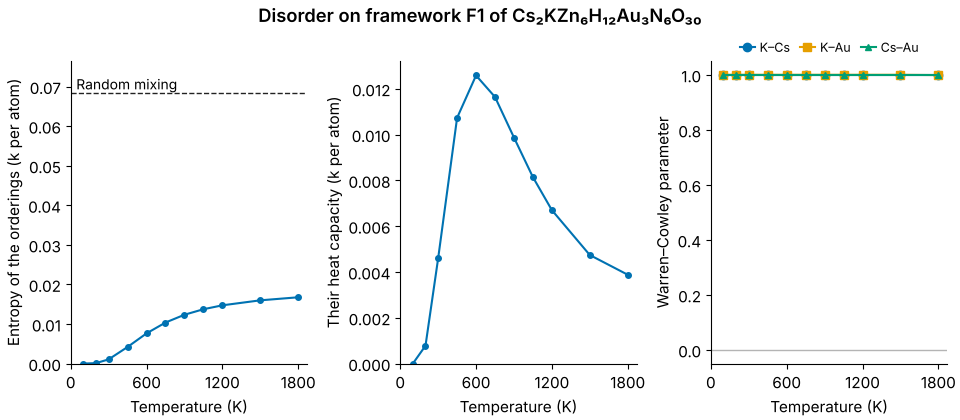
The orderings of framework F1 in equilibrium, without vibrations. Their entropy is 0.001 k per atom at 300 K and 0.012 at 900 K, against 0.068 for random mixing. A negative Warren–Cowley parameter means that unlike neighbours are commoner than by chance.

The lowest ordering of F1:
P1; a 8.556, b 8.597, c 11.621, α 97.0, β 96.7, γ 112.0
Cs 0.175 0.136 0.526
Cs 0.493 0.877 0.578
K 0.780 0.440 0.383
Zn 0.526 0.664 0.197
Zn 0.603 0.840 0.964
Zn 0.233 0.736 0.063
Zn 0.769 0.551 0.044
Zn 0.334 0.494 0.909
Zn 0.749 0.208 0.863
H 0.589 0.302 0.698
H 0.208 0.178 0.823
H 0.922 0.139 0.207
H 0.331 0.012 0.200
H 0.796 0.945 0.821
H 0.977 0.698 0.911
H 0.818 0.711 0.242
H 0.470 0.241 0.797
H 0.623 0.584 0.851
H 0.298 0.765 0.839
H 0.794 0.278 0.073
H 0.549 0.947 0.148
Au 0.970 0.930 0.060
Au 0.334 0.129 0.006
Au 0.133 0.345 0.107
N 0.636 0.548 0.611
N 0.385 0.508 0.376
N 0.017 0.344 0.736
N 0.058 0.860 0.747
N 0.781 0.066 0.377
N 0.153 0.786 0.322
O 0.933 0.139 0.123
O 0.317 0.256 0.872
O 0.704 0.971 0.849
O 0.358 0.984 0.124
O 0.726 0.608 0.200
O 0.990 0.706 0.997
O 0.966 0.718 0.766
O 0.903 0.256 0.654
O 0.273 0.930 0.339
O 0.797 0.931 0.393
O 0.641 0.402 0.591
O 0.427 0.399 0.325
O 0.906 0.185 0.350
O 0.079 0.734 0.404
O 0.696 0.652 0.547
O 0.309 0.487 0.461
O 0.169 0.418 0.725
O 0.006 0.980 0.754
O 0.983 0.362 0.841
O 0.421 0.652 0.341
O 0.648 0.087 0.389
O 0.202 0.886 0.720
O 0.567 0.584 0.694
O 0.105 0.693 0.221
O 0.344 0.735 0.909
O 0.736 0.316 0.013
O 0.603 0.599 0.931
O 0.560 0.225 0.757
O 0.612 0.875 0.132
O 0.316 0.552 0.077
Cs has 9 or 11 O at 3.02–3.56 Å; K has 7 O at 2.79–2.89 Å; Zn has 4 or 5 O at 1.91–2.29 Å; H has 1 O at 0.96–0.99 Å; Au has 2 O at 1.99–2.05 Å; N has 3 O at 1.22–1.29 Å.
Volume 12.91 Å³/atom. Energy 0.0 meV/atom.

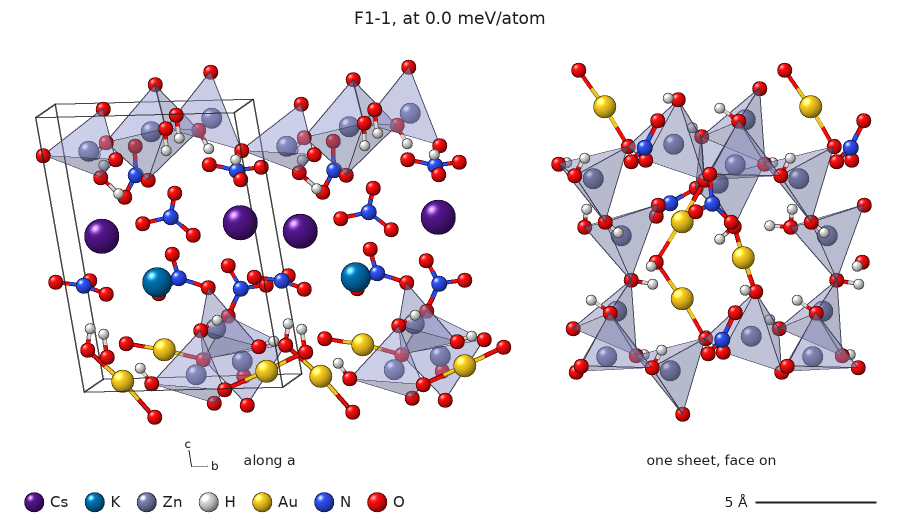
F1-1, at 0.0 meV/atom, seen along a (left) and as one sheet, face on (right), with its conventional cell outlined. Polyhedra are drawn round Zn, and the bonds of Cs and K are left out.

The special quasirandom structure of F1, relaxed:
P1; a 8.521, b 8.726, c 11.758, α 93.3, β 92.7, γ 112.7
Cs 0.304 0.144 0.534
Cs 0.993 0.004 0.121
K 0.034 0.395 0.221
Zn 0.445 0.611 0.166
Zn 0.577 0.793 0.944
Zn 0.186 0.684 0.018
Zn 0.738 0.502 0.022
Zn 0.306 0.448 0.912
Zn 0.789 0.199 0.880
H 0.655 0.325 0.721
H 0.233 0.162 0.810
H 0.635 0.118 0.230
H 0.320 0.939 0.160
H 0.813 0.936 0.820
H 0.947 0.694 0.909
H 0.723 0.660 0.191
H 0.514 0.246 0.807
H 0.607 0.555 0.841
H 0.306 0.731 0.812
H 0.741 0.226 0.090
H 0.641 0.920 0.143
Au 0.723 0.443 0.314
Au 0.706 0.891 0.500
Au 0.344 0.082 0.978
N 0.660 0.592 0.611
N 0.361 0.514 0.379
N 0.047 0.329 0.732
N 0.090 0.862 0.739
N 0.847 0.220 0.439
N 0.142 0.812 0.317
O 0.733 0.120 0.191
O 0.331 0.236 0.861
O 0.759 0.970 0.882
O 0.340 0.911 0.083
O 0.654 0.542 0.178
O 0.957 0.675 0.989
O 0.985 0.722 0.759
O 0.915 0.261 0.670
O 0.250 0.956 0.301
O 0.968 0.181 0.426
O 0.649 0.447 0.609
O 0.332 0.383 0.316
O 0.863 0.369 0.429
O 0.105 0.772 0.413
O 0.713 0.667 0.520
O 0.348 0.516 0.481
O 0.191 0.390 0.699
O 0.046 0.985 0.739
O 0.034 0.337 0.843
O 0.404 0.652 0.330
O 0.703 0.117 0.465
O 0.238 0.883 0.718
O 0.623 0.663 0.692
O 0.071 0.712 0.229
O 0.336 0.694 0.883
O 0.778 0.303 0.025
O 0.581 0.559 0.920
O 0.621 0.245 0.779
O 0.620 0.805 0.108
O 0.251 0.504 0.064
Cs has 7 or 10 O at 2.90–3.62 Å (uncounted ones from 3.66); K has 7 O at 2.62–3.08 Å; Zn has 4 or 5 O at 1.88–2.23 Å; H has 1 O at 0.96–1.02 Å; Au has 2 O at 1.98–2.05 Å; N has 3 O at 1.21–1.32 Å.
Volume 13.38 Å³/atom. Energy +61.6 meV/atom.

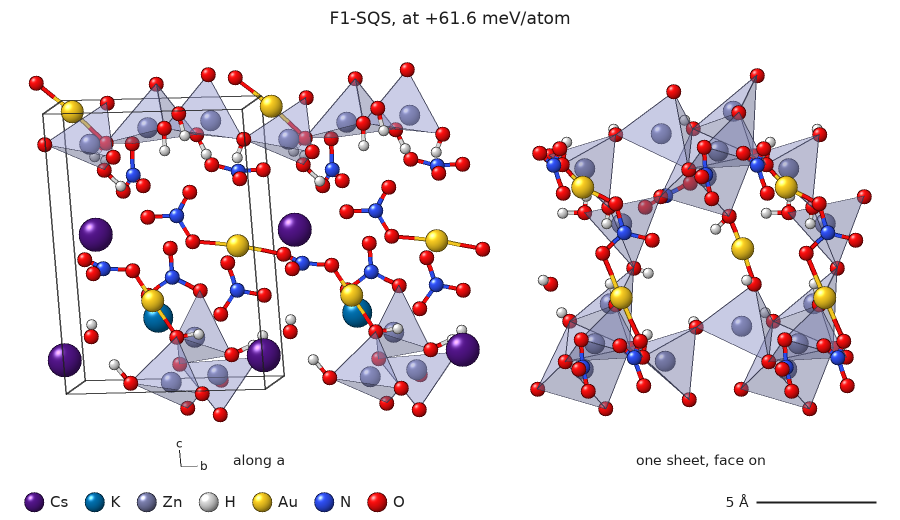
F1-SQS, at +61.6 meV/atom, seen along a (left) and as one sheet, face on (right), with its conventional cell outlined. Polyhedra are drawn round Zn, and the bonds of Cs and K are left out.

## Framework F2

Framework F2 was taken from state S8. In its cell of 60 atoms, K, Cs and Au share sites, which gives 60 arrangements. With the shared sites taken as alike it has space group P1, and 1 symmetry operations map the cell on itself. Symmetry leaves 60 distinct ones, and all were relaxed. In 41 the atoms left the framework as they relaxed.

At 300 K, kT = 0.02585 eV. For F2, the 10 largest terms g exp(−ΔE/kT), with ΔE in eV for the cell of 60 atoms above its lowest ordering, and g the number of arrangements that an ordering stands for:
1 × exp(−0.0000/0.02585) = 1
1 × exp(−0.0851/0.02585) = 0.03713
1 × exp(−0.0941/0.02585) = 0.02621
1 × exp(−0.7556/0.02585) = 2.027e-13
1 × exp(−0.9086/0.02585) = 5.452e-16
1 × exp(−1.0354/0.02585) = 4.034e-18
1 × exp(−1.0400/0.02585) = 3.381e-18
1 × exp(−1.2073/0.02585) = 5.235e-21
1 × exp(−1.2105/0.02585) = 4.618e-21
1 × exp(−1.2662/0.02585) = 5.359e-22
The other 50 orderings add 0.
Z = 1.063, so F = −kT ln Z = -0.0016 eV for the cell, or -0.03 meV/atom. The mean ΔE is 0.0053 eV, so S = ln Z + ⟨ΔE⟩/kT = 0.061 + 0.205 = 0.266 k for the cell, against ln 60 = 4.094 k for a random arrangement.

At 900 K, kT = 0.07756 eV. For F2, the 10 largest terms g exp(−ΔE/kT), with ΔE in eV for the cell of 60 atoms above its lowest ordering, and g the number of arrangements that an ordering stands for:
1 × exp(−0.0000/0.07756) = 1
1 × exp(−0.0851/0.07756) = 0.3336
1 × exp(−0.0941/0.07756) = 0.2971
1 × exp(−0.7556/0.07756) = 5.874e-05
1 × exp(−0.9086/0.07756) = 8.169e-06
1 × exp(−1.0354/0.07756) = 1.592e-06
1 × exp(−1.0400/0.07756) = 1.501e-06
1 × exp(−1.2073/0.07756) = 1.736e-07
1 × exp(−1.2105/0.07756) = 1.665e-07
1 × exp(−1.2662/0.07756) = 8.123e-08
The other 50 orderings add 4.172e-08.
Z = 1.631, so F = −kT ln Z = -0.0379 eV for the cell, or -0.63 meV/atom. The mean ΔE is 0.0346 eV, so S = ln Z + ⟨ΔE⟩/kT = 0.489 + 0.446 = 0.935 k for the cell, against ln 60 = 4.094 k for a random arrangement.

For F2 against temperature: the mean energy and the free energy of the arrangements (meV/atom above the lowest state, without vibrations), their entropy and heat capacity (k per atom), the lowest ordering's share, and the Warren–Cowley parameters of nearest shared sites (K-Cs, K-Au, Cs-Au), which are negative where unlike neighbours are commoner than by chance. Where the atoms' sizes differ much, that shell can miss the longer bonds, and since the parameters are normalised by the overall composition they can then pass their usual bounds. An ordering's symmetry copies count as arrangements here. A random arrangement's entropy is 0.068 k per atom.
100 K: E +1.6, F +1.6, S 0.000, C 0.000, lowest 100%, α 1.00 1.00 -0.50
200 K: E +1.6, F +1.6, S 0.001, C 0.005, lowest 99%, α 1.00 0.99 -0.49
300 K: E +1.7, F +1.5, S 0.004, C 0.011, lowest 94%, α 1.00 0.93 -0.46
450 K: E +1.8, F +1.4, S 0.009, C 0.012, lowest 83%, α 1.00 0.78 -0.39
600 K: E +2.0, F +1.3, S 0.013, C 0.010, lowest 74%, α 1.00 0.64 -0.32
750 K: E +2.1, F +1.1, S 0.014, C 0.007, lowest 67%, α 1.00 0.53 -0.27
900 K: E +2.1, F +0.9, S 0.016, C 0.005, lowest 61%, α 1.00 0.45 -0.23
1050 K: E +2.2, F +0.7, S 0.016, C 0.004, lowest 57%, α 1.00 0.39 -0.20
1200 K: E +2.3, F +0.5, S 0.017, C 0.004, lowest 54%, α 1.00 0.34 -0.17
1500 K: E +2.3, F +0.1, S 0.018, C 0.004, lowest 50%, α 1.00 0.28 -0.14
1800 K: E +2.5, F -0.4, S 0.018, C 0.005, lowest 47%, α 0.99 0.23 -0.11

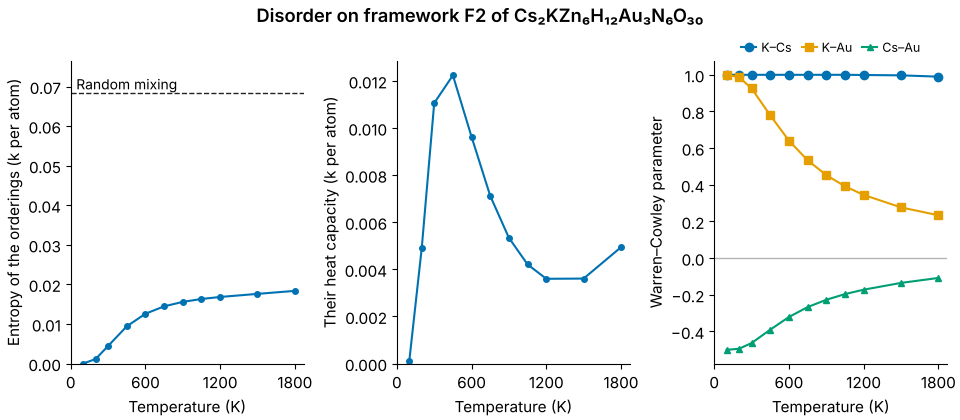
The orderings of framework F2 in equilibrium, without vibrations. Their entropy is 0.004 k per atom at 300 K and 0.016 at 900 K, against 0.068 for random mixing. A negative Warren–Cowley parameter means that unlike neighbours are commoner than by chance.

The lowest ordering of F2:
P1; a 8.234, b 8.240, c 12.604, α 103.5, β 90.2, γ 112.7
Cs 0.072 0.923 0.509
Cs 0.607 0.145 0.451
K 0.322 0.607 0.685
Zn 0.860 0.425 0.820
Zn 0.650 0.073 0.967
Zn 0.536 0.379 0.941
Zn 0.203 0.457 0.972
Zn 0.872 0.565 0.096
Zn 0.540 0.802 0.141
H 0.056 0.924 0.159
H 0.744 0.845 0.819
H 0.357 0.956 0.852
H 0.703 0.130 0.167
H 0.288 0.245 0.056
H 0.059 0.281 0.789
H 0.266 0.816 0.212
H 0.050 0.387 0.135
H 0.582 0.315 0.128
H 0.499 0.680 0.945
H 0.802 0.691 0.934
H 0.601 0.127 0.782
Au 0.289 0.649 0.345
Au 0.023 0.052 0.931
Au 0.228 0.853 0.011
N 0.065 0.364 0.436
N 0.884 0.553 0.635
N 0.760 0.712 0.286
N 0.331 0.217 0.263
N 0.686 0.927 0.654
N 0.376 0.264 0.715
O 0.765 0.889 0.898
O 0.077 0.814 0.135
O 0.688 0.024 0.109
O 0.398 0.894 0.896
O 0.087 0.407 0.826
O 0.275 0.245 0.979
O 0.230 0.216 0.187
O 0.717 0.806 0.361
O 0.312 0.114 0.736
O 0.827 0.056 0.649
O 0.216 0.507 0.459
O 0.017 0.670 0.696
O 0.687 0.783 0.670
O 0.364 0.283 0.621
O 0.022 0.284 0.509
O 0.856 0.550 0.539
O 0.855 0.632 0.298
O 0.267 0.154 0.340
O 0.705 0.693 0.185
O 0.773 0.428 0.674
O 0.541 0.942 0.644
O 0.495 0.283 0.259
O 0.977 0.321 0.348
O 0.454 0.408 0.793
O 0.646 0.328 0.063
O 0.460 0.613 0.000
O 0.041 0.449 0.081
O 0.372 0.812 0.245
O 0.664 0.211 0.850
O 0.797 0.575 0.943
Cs has 9 or 11 O at 3.01–3.45 Å; K has 9 O at 2.75–3.20 Å; Zn has 4 to 6 O at 1.90–2.21 Å; H has 1 O at 0.96–0.98 Å; Au has 2 O at 1.99–2.05 Å; N has 3 O at 1.22–1.31 Å.
Volume 12.71 Å³/atom. Energy +1.6 meV/atom.

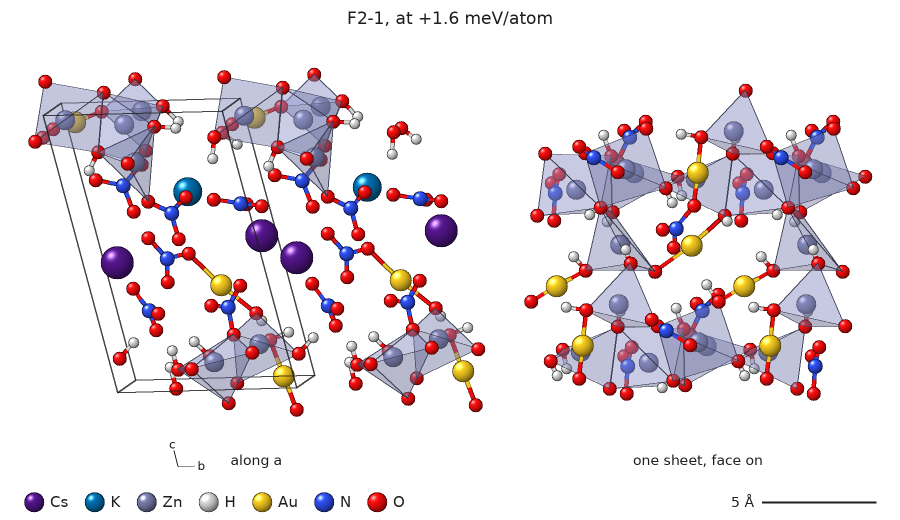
F2-1, at +1.6 meV/atom, seen along a (left) and as one sheet, face on (right), with its conventional cell outlined. Polyhedra are drawn round Zn, and the bonds of Cs and K are left out.

The special quasirandom structure of F2, relaxed:
P1; a 7.964, b 8.223, c 13.373, α 95.2, β 96.8, γ 114.2
Cs 0.100 0.898 0.481
Cs 0.972 0.058 0.226
K 0.882 0.363 0.594
Zn 0.523 0.149 0.161
Zn 0.852 0.246 0.978
Zn 0.601 0.453 0.042
Zn 0.543 0.784 0.019
Zn 0.430 0.099 0.903
Zn 0.201 0.407 0.842
H 0.093 0.871 0.842
H 0.114 0.372 0.121
H 0.963 0.712 0.139
H 0.875 0.175 0.788
H 0.807 0.725 0.983
H 0.517 0.856 0.199
H 0.197 0.679 0.789
H 0.643 0.940 0.873
H 0.683 0.390 0.860
H 0.279 0.471 0.017
H 0.270 0.207 0.044
H 0.836 0.406 0.177
Au 0.174 0.618 0.245
Au 0.393 0.674 0.663
Au 0.156 0.795 0.009
N 0.691 0.937 0.590
N 0.550 0.183 0.364
N 0.283 0.164 0.714
N 0.807 0.647 0.745
N 0.148 0.427 0.414
N 0.648 0.647 0.257
O 0.090 0.291 0.058
O 0.206 0.861 0.871
O 0.956 0.240 0.851
O 0.099 0.760 0.151
O 0.547 0.924 0.143
O 0.755 0.715 0.045
O 0.816 0.752 0.822
O 0.191 0.211 0.653
O 0.805 0.645 0.272
O 0.131 0.291 0.451
O 0.574 0.769 0.566
O 0.413 0.134 0.289
O 0.227 0.451 0.333
O 0.617 0.762 0.308
O 0.797 0.001 0.530
O 0.516 0.173 0.451
O 0.350 0.058 0.692
O 0.895 0.708 0.675
O 0.312 0.230 0.810
O 0.711 0.236 0.344
O 0.096 0.538 0.449
O 0.712 0.480 0.738
O 0.690 0.027 0.669
O 0.521 0.533 0.187
O 0.664 0.335 0.922
O 0.370 0.528 0.973
O 0.616 0.983 0.936
O 0.199 0.574 0.749
O 0.749 0.325 0.119
O 0.387 0.197 0.040
Cs has 8 or 11 O at 2.94–3.63 Å; K has 10 O at 2.79–3.35 Å; Zn has 4 to 6 O at 1.90–2.30 Å; H has 1 O at 0.96–0.98 Å; Au has 2 O at 1.99–2.02 Å; N has 3 O at 1.22–1.31 Å.
Volume 13.06 Å³/atom. Energy +21.4 meV/atom.

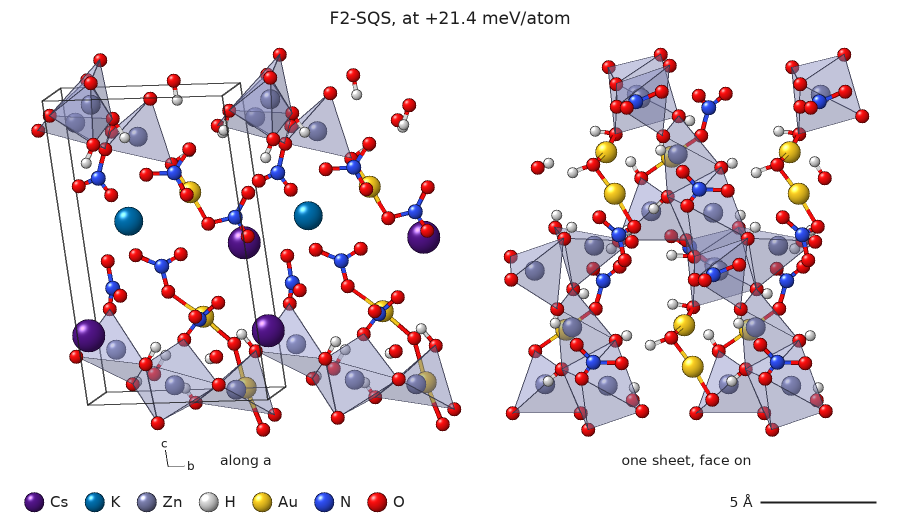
F2-SQS, at +21.4 meV/atom, seen along a (left) and as one sheet, face on (right), with its conventional cell outlined. Polyhedra are drawn round Zn, and the bonds of Cs and K are left out.

## Framework F3

Framework F3 was taken from state S9. In its cell of 60 atoms, K, Cs and Au share sites, which gives 60 arrangements. With the shared sites taken as alike it has space group P1, and 1 symmetry operations map the cell on itself. Symmetry leaves 60 distinct ones, and all were relaxed. In 49 the atoms left the framework as they relaxed.

At 300 K, kT = 0.02585 eV. For F3, the 10 largest terms g exp(−ΔE/kT), with ΔE in eV for the cell of 60 atoms above its lowest ordering, and g the number of arrangements that an ordering stands for:
1 × exp(−0.0000/0.02585) = 1
1 × exp(−0.1476/0.02585) = 0.003315
1 × exp(−0.2090/0.02585) = 0.0003078
1 × exp(−0.3385/0.02585) = 2.061e-06
1 × exp(−0.3900/0.02585) = 2.807e-07
1 × exp(−0.4604/0.02585) = 1.841e-08
1 × exp(−1.1603/0.02585) = 3.215e-20
1 × exp(−1.1966/0.02585) = 7.895e-21
1 × exp(−1.2413/0.02585) = 1.404e-21
1 × exp(−1.2769/0.02585) = 3.537e-22
The other 50 orderings add 0.
Z = 1.004, so F = −kT ln Z = -0.0001 eV for the cell, or 0.00 meV/atom. The mean ΔE is 0.0006 eV, so S = ln Z + ⟨ΔE⟩/kT = 0.004 + 0.021 = 0.025 k for the cell, against ln 60 = 4.094 k for a random arrangement.

At 900 K, kT = 0.07756 eV. For F3, the 10 largest terms g exp(−ΔE/kT), with ΔE in eV for the cell of 60 atoms above its lowest ordering, and g the number of arrangements that an ordering stands for:
1 × exp(−0.0000/0.07756) = 1
1 × exp(−0.1476/0.07756) = 0.1491
1 × exp(−0.2090/0.07756) = 0.06752
1 × exp(−0.3385/0.07756) = 0.01273
1 × exp(−0.3900/0.07756) = 0.006548
1 × exp(−0.4604/0.07756) = 0.00264
1 × exp(−1.1603/0.07756) = 3.18e-07
1 × exp(−1.1966/0.07756) = 1.991e-07
1 × exp(−1.2413/0.07756) = 1.12e-07
1 × exp(−1.2769/0.07756) = 7.072e-08
The other 50 orderings add 7.876e-08.
Z = 1.239, so F = −kT ln Z = -0.0166 eV for the cell, or -0.28 meV/atom. The mean ΔE is 0.0357 eV, so S = ln Z + ⟨ΔE⟩/kT = 0.214 + 0.460 = 0.674 k for the cell, against ln 60 = 4.094 k for a random arrangement.

For F3 against temperature: the mean energy and the free energy of the arrangements (meV/atom above the lowest state, without vibrations), their entropy and heat capacity (k per atom), the lowest ordering's share, and the Warren–Cowley parameters of nearest shared sites (K-Cs, K-Au, Cs-Au), which are negative where unlike neighbours are commoner than by chance. Where the atoms' sizes differ much, that shell can miss the longer bonds, and since the parameters are normalised by the overall composition they can then pass their usual bounds. An ordering's symmetry copies count as arrangements here. A random arrangement's entropy is 0.068 k per atom.
100 K: E +1.7, F +1.7, S 0.000, C 0.000, lowest 100%, α 1.00 1.00 1.00
200 K: E +1.7, F +1.7, S 0.000, C 0.000, lowest 100%, α 1.00 1.00 1.00
300 K: E +1.7, F +1.7, S 0.000, C 0.002, lowest 100%, α 1.00 1.00 1.00
450 K: E +1.7, F +1.7, S 0.002, C 0.007, lowest 97%, α 1.00 1.00 1.00
600 K: E +1.9, F +1.6, S 0.005, C 0.012, lowest 93%, α 1.00 1.00 1.00
750 K: E +2.1, F +1.5, S 0.008, C 0.016, lowest 87%, α 1.00 1.00 1.00
900 K: E +2.3, F +1.4, S 0.011, C 0.017, lowest 81%, α 1.00 1.00 1.00; 1.8% has left the framework
1050 K: E +2.5, F +1.2, S 0.014, C 0.017, lowest 75%, α 1.00 1.00 1.00; 3.2% has left the framework
1200 K: E +2.7, F +1.0, S 0.016, C 0.017, lowest 69%, α 1.00 1.00 1.00; 5.0% has left the framework
1500 K: E +3.1, F +0.6, S 0.020, C 0.015, lowest 60%, α 1.00 1.00 1.00; 9.0% has left the framework
1800 K: E +3.5, F 0.0, S 0.022, C 0.014, lowest 53%, α 1.00 1.00 1.00; 13% has left the framework

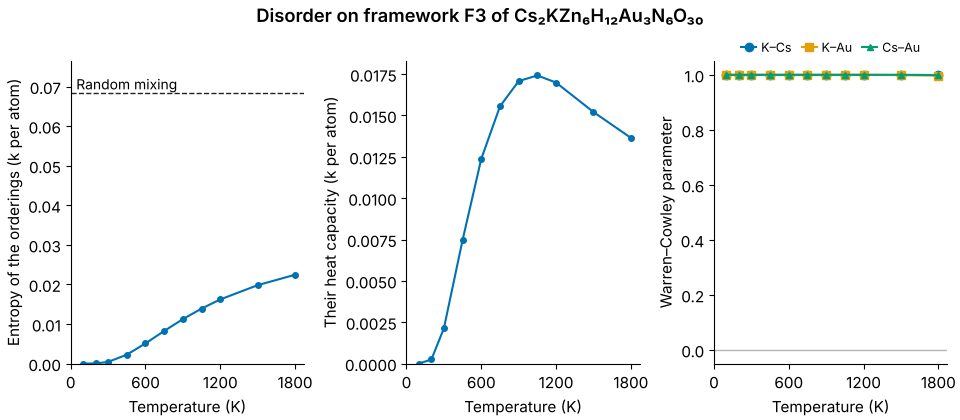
The orderings of framework F3 in equilibrium, without vibrations. Their entropy is 0.000 k per atom at 300 K and 0.011 at 900 K, against 0.068 for random mixing. A negative Warren–Cowley parameter means that unlike neighbours are commoner than by chance.

The lowest ordering of F3:
P1; a 8.268, b 8.469, c 12.244, α 78.9, β 88.4, γ 66.5
Cs 0.943 0.931 0.463
Cs 0.422 0.106 0.547
K 0.514 0.515 0.495
Zn 0.130 0.416 0.176
Zn 0.338 0.014 0.081
Zn 0.442 0.390 0.035
Zn 0.784 0.456 0.016
Zn 0.109 0.583 0.893
Zn 0.458 0.824 0.868
H 0.923 0.926 0.861
H 0.195 0.842 0.205
H 0.626 0.817 0.208
H 0.338 0.145 0.890
H 0.707 0.241 0.931
H 0.834 0.426 0.223
H 0.732 0.836 0.799
H 0.989 0.364 0.866
H 0.406 0.381 0.829
H 0.510 0.663 0.061
H 0.183 0.681 0.074
H 0.423 0.168 0.199
Au 0.741 0.640 0.676
Au 0.939 0.058 0.075
Au 0.756 0.833 0.017
N 0.984 0.333 0.597
N 0.124 0.526 0.374
N 0.237 0.746 0.708
N 0.689 0.215 0.715
N 0.349 0.883 0.360
N 0.613 0.289 0.279
O 0.185 0.884 0.124
O 0.906 0.818 0.884
O 0.328 0.035 0.922
O 0.579 0.832 0.134
O 0.905 0.413 0.158
O 0.706 0.254 0.008
O 0.780 0.186 0.802
O 0.307 0.799 0.627
O 0.601 0.145 0.293
O 0.246 0.039 0.348
O 0.829 0.464 0.575
O 0.989 0.638 0.321
O 0.292 0.770 0.343
O 0.697 0.319 0.351
O 0.029 0.238 0.528
O 0.165 0.527 0.470
O 0.136 0.673 0.699
O 0.754 0.134 0.639
O 0.266 0.764 0.806
O 0.229 0.403 0.327
O 0.508 0.832 0.390
O 0.532 0.327 0.703
O 0.073 0.313 0.680
O 0.544 0.406 0.194
O 0.338 0.381 0.895
O 0.528 0.616 0.993
O 0.949 0.460 0.905
O 0.631 0.832 0.760
O 0.339 0.216 0.134
O 0.190 0.571 0.057
Cs has 10 or 11 O at 2.98–3.42 Å; K has 7 O at 2.65–3.07 Å; Zn has 4 or 6 O at 1.89–2.26 Å; H has 1 O at 0.96–0.98 Å; Au has 2 O at 1.99–2.03 Å; N has 3 O at 1.22–1.31 Å.
Volume 12.85 Å³/atom. Energy +1.7 meV/atom.

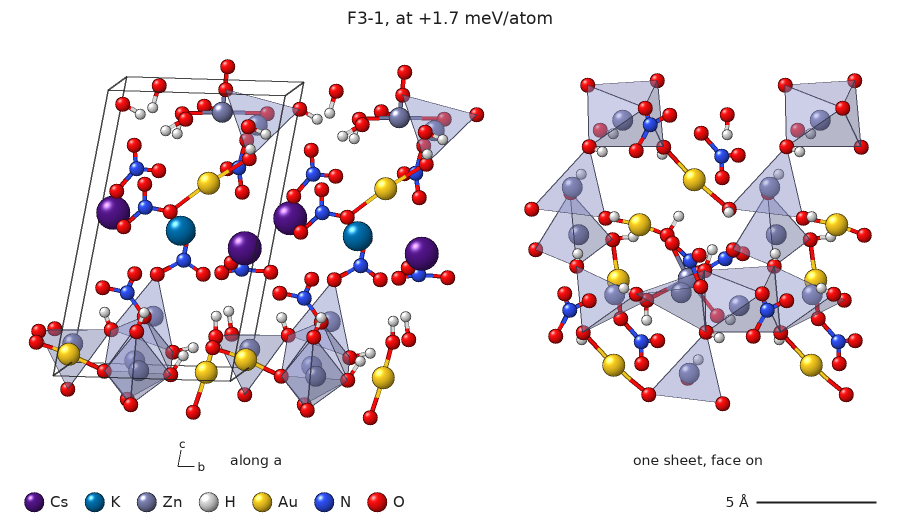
F3-1, at +1.7 meV/atom, seen along a (left) and as one sheet, face on (right), with its conventional cell outlined. Polyhedra are drawn round Zn where four to nine neighbours enclose it, and the bonds of Cs and K are left out.

The special quasirandom structure of F3, relaxed:
P1; a 8.339, b 9.138, c 12.143, α 79.1, β 81.9, γ 64.8
Cs 0.380 0.116 0.540
Cs 0.805 0.804 0.191
K 0.862 0.593 0.635
Zn 0.128 0.366 0.176
Zn 0.327 0.985 0.102
Zn 0.438 0.455 0.002
Zn 0.781 0.544 0.980
Zn 0.086 0.581 0.876
Zn 0.440 0.834 0.858
H 0.815 0.824 0.906
H 0.058 0.010 0.228
H 0.435 0.717 0.215
H 0.367 0.116 0.908
H 0.676 0.230 0.915
H 0.808 0.430 0.182
H 0.659 0.892 0.731
H 0.010 0.338 0.873
H 0.394 0.425 0.812
H 0.495 0.684 0.052
H 0.222 0.602 0.146
H 0.416 0.152 0.205
Au 0.928 0.963 0.417
Au 0.560 0.479 0.566
Au 0.884 0.142 0.061
N 0.999 0.372 0.410
N 0.155 0.625 0.415
N 0.163 0.815 0.735
N 0.694 0.173 0.713
N 0.493 0.778 0.424
N 0.656 0.242 0.299
O 0.089 0.991 0.151
O 0.873 0.723 0.955
O 0.343 0.021 0.937
O 0.485 0.761 0.148
O 0.892 0.452 0.125
O 0.675 0.287 0.975
O 0.728 0.088 0.805
O 0.180 0.918 0.661
O 0.585 0.146 0.310
O 0.404 0.897 0.360
O 0.904 0.514 0.373
O 0.155 0.672 0.314
O 0.465 0.647 0.431
O 0.802 0.199 0.349
O 0.117 0.281 0.344
O 0.063 0.730 0.485
O 0.076 0.735 0.723
O 0.705 0.119 0.626
O 0.230 0.782 0.829
O 0.234 0.484 0.459
O 0.606 0.778 0.480
O 0.641 0.330 0.711
O 0.988 0.314 0.510
O 0.600 0.378 0.244
O 0.326 0.420 0.882
O 0.524 0.635 0.977
O 0.950 0.454 0.854
O 0.593 0.829 0.728
O 0.338 0.172 0.147
O 0.226 0.523 0.102
Cs has 9 O at 2.99–3.53 Å; K has 6 O at 2.66–3.01 Å; Zn has 4 O at 1.88–2.10 Å; H has 1 O at 0.96–1.04 Å; Au has 2 O at 1.98–2.02 Å; N has 3 O at 1.21–1.31 Å.
Volume 13.67 Å³/atom. Energy +44.3 meV/atom.

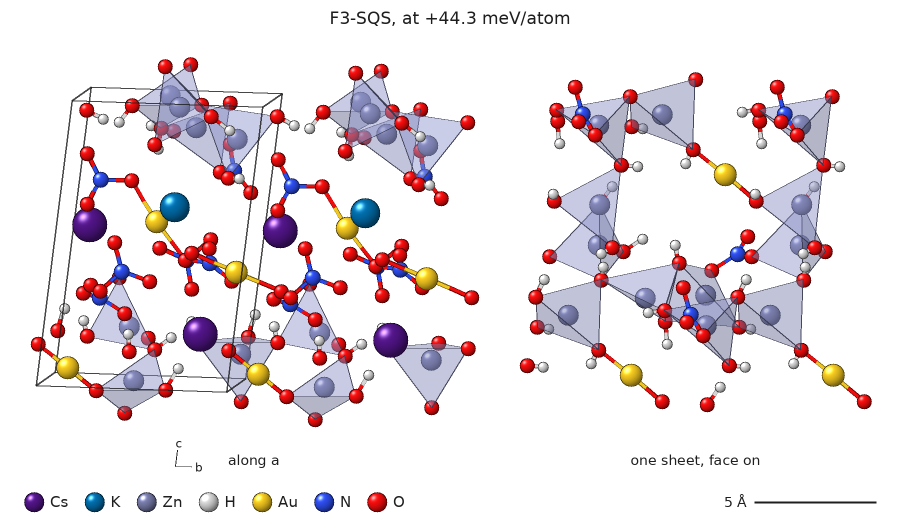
F3-SQS, at +44.3 meV/atom, seen along a (left) and as one sheet, face on (right), with its conventional cell outlined. Polyhedra are drawn round Zn, and the bonds of Cs and K are left out.

## Competing phases

756 phases of these elements were relaxed in the same potential. They are known or predicted structures, some with an element swapped. The lowest mixture of them with the composition Cs2KZn6H12Au3N6O30, by shares of the atoms, with formation energies in eV per atom:
0.5250 of ZnH8N2O10 (P21/c), -0.8860
0.0417 of Au2O3 (Fdd2), -0.0250
0.1500 of ZnO (P63mc), -1.7722
0.1667 of CsNO3 (P31), -1.0292
0.0833 of KNO3 (Pnma), -1.0084
0.0333 of Au (Fm-3m), 0.0000
The mixture's formation energy is -0.9876 and that of the lowest state of Cs2KZn6H12Au3N6O30 is -0.9259 eV per atom, so the crystal lies 61.7 meV/atom above the mixture at 0 K, without zero-point energy. At 0 K in this potential, Cs2KZn6H12Au3N6O30 is unstable against decomposition into ZnH8N2O10, Au2O3, ZnO, CsNO3, KNO3 and Au. A competing phase that the list lacks would raise that height.

Other phases, with the space group that each started in, its formation energy in eV per atom and its height in meV per atom above that mixture's plane, which isn't unique, as the mixture has fewer phases than elements:
ZnH2O2 (P21) -1.366, 0
KNO3 (Pnma) -1.007, +1
KNO3 (R3m) -1.007, +2
CsNO3 (Pmmn) -1.025, +4
H2O (Cmc21) -1.089, +5
H2O (P63cm) -1.089, +6
H2O (R-3) -1.087, +7
Au (P63/mmc) 0.009, +8
Au (Cmcm) 0.009, +8
H2O (P41212) -1.086, +9
ZnH4N2O8 (P21/c) -0.788, +14
ZnO (F-43m) -1.757, +15
ZnH2O2 (Cm) -1.350, +16
CsNO3 (Pnma) -1.011, +18
K2ZnN4O12 (Cc) -0.795, +24
ZnH2O2 (P1) -1.341, +25
CsNO3 (Pa-3) -1.003, +27
CsNO4 (P-1) -0.838, +27
H7NO6 (P212121) -0.860, +30
ZnO (P42/mnm) -1.739, +33
H7NO6 (P21) -0.851, +39
HAuO2 (P-1) -0.387, +40
O2 (C2/m) 0.000, +42
H5NO5 (P21/c) -0.792, +42
H7NO6 (P212121) -0.847, +43
O2 (P41212) 0.003, +44
ZnAu2O4 (I41/amd) -0.478, +47
Zn3H4O5 (P-3m1) -1.381, +53
HAuO2 (Pmn21) -0.370, +56
ZnO (P63/mmc) -1.716, +56
H3NO4 (Pna21) -0.679, +58
KH9O5 (P21/c) -1.198, +59
ZnN2O6 (R-3) -0.546, +61
ZnN2O6 (Pa-3) -0.541, +67
H7AuN4O15 (C2/c) -0.504, +67
ZnN2O6 (Pca21) -0.539, +68
AuO (C2/c) 0.049, +70
AuO (P21/c) 0.049, +70
Zn3H2O4 (P-3m1) -1.472, +74
KAuN4O12 (P21/c) -0.367, +77
Zn4H2O5 (P-3m1) -1.511, +77
H3NO4 (Pna21) -0.659, +77
CsH7O4 (P21/c) -1.229, +78
CsAuN4O12 (P21/c) -0.369, +81
Au3O4 (P21/c) 0.062, +85
ZnAuO2 (P-1) -0.808, +88
AuO (I41/a) 0.075, +96
KH5O3 (C2) -1.262, +104
CsH5O3 (Pca21) -1.268, +109
HNO3 (P21) -0.407, +114
HNO3 (P21/c) -0.407, +114
K2N2O5 (P1) -0.973, +143
Cs2N2O5 (Ima2) -0.991, +148
AuN5O14 (P21/c) -0.096, +148
KH3O2 (P21/c) -1.341, +160
KH3O2 (Cmc21) -1.338, +164
KAu2O4 (I41/a) -0.431, +172
KH3O2 (P-1) -1.324, +177
KAuO2 (Pmmm) -0.850, +185
KAuO2 (C2/m) -0.839, +196
KAuO2 (Cmcm) -0.837, +199
CsAu2O4 (I41/a) -0.412, +207
N2O5 (P63/mmc) -0.056, +219
KH3O2 (Amm2) -1.282, +219
CsN2O6 (C2/c) -0.457, +224
CsAuO2 (Cmcm) -0.837, +224
CsO8 (P1) -0.261, +238
CsO8 (C2) -0.255, +245
KO8 (P1) -0.233, +255
K2Zn6O7 (P42nm) -1.705, +257
K2Zn6O7 (P42/mnm) -1.705, +257
NO4 (Pna21) 0.055, +260
NO2 (Im-3) -0.049, +264
NO2 (P21/c) -0.046, +268
KO8 (Cm) -0.214, +274
KO8 (C2) -0.200, +288
KNO2 (Imm2) -0.954, +296
KNO2 (Cm) -0.954, +297
KNO2 (P21/c) -0.953, +297
NO2 (Im-3) -0.014, +300
CsNO2 (P3121) -0.970, +306
ZnAu8 (C2/m) -0.076, +313
CsNO2 (Cm) -0.952, +324
KAu12 (I4/mmm) 0.012, +324
CsNO2 (P21/c) -0.951, +325
CsNO2 (Imm2) -0.944, +332
Cs2O9 (P21/c) -0.457, +334
Cs3N2O6 (P-3m1) -0.980, +334
K2O9 (P21/c) -0.427, +345
KO4 (Immm) -0.486, +359
ZnAu7 (Fm-3m) -0.076, +362
KO3 (I4/mcm) -0.628, +418
K2Zn3O4 (C2/c) -1.668, +420
CsO3 (P21/c) -0.646, +426
KOH (P21/c) -1.477, +431
KOH (Cmc21) -1.477, +431
KOH (P21) -1.477, +431
KO3 (Imm2) -0.613, +433
ZnAu6 (R-3m) -0.054, +447
Zn2Au13 (P-1) -0.018, +449
Cs3Au2O4 (C2) -0.937, +469
ZnAu5 (Cmmm) -0.113, +471
CsO2 (I4/mmm) -0.942, +473
KO2 (Immm) -0.906, +475
CsO2 (P21/m) -0.939, +476
CsO2 (I4/mmm) -0.939, +476
KO2 (C2/m) -0.903, +478
KO2 (I4/mmm) -0.903, +478
Cs2Zn3O4 (C2/c) -1.631, +480
Cs2Zn3O4 (Ibam) -1.627, +484
KO2 (P21/c) -0.894, +486
ZnAu5 (P-62m) -0.096, +487
ZnAu5 (R32) -0.096, +488
K3NO4 (Pnma) -1.161, +489
K3Au2O4 (Cmcm) -0.880, +492
CsOH (Cmc21) -1.450, +492
CsOH (P21) -1.450, +492
CsOH (P21/c) -1.450, +492
CsO2 (Cmmm) -0.912, +504
KAuO (I4/mmm) -0.860, +507
Zn3Au13 (P4mm) -0.125, +531
CsK2O6 (P6/mmm) -0.861, +532
CsAuO (I4/mmm) -0.868, +534
KAu5 (P6/mmm) -0.120, +557
K2Zn2O3 (P21/c) -1.621, +557
K2Zn2O3 (P43212) -1.606, +572
Cs3NO4 (Pbca) -1.114, +575
Cs3NO4 (Pnma) -1.110, +579
ZnAu4 (Pnma) -0.120, +580
CsAuO (Cmcm) -0.820, +582
CsKAu10 (Pmmm) -0.086, +599
ZnAu4 (R-3m) -0.080, +621
K3AuO3 (P21/c) -1.126, +631
K4N2O5 (Ccce) -1.012, +638
Cs2Zn2O3 (C2/m) -1.567, +641
CsAu5 (P6/mmm) -0.052, +642
K3AuO3 (P42/mnm) -1.112, +645
K4N2O5 (C2/c) -1.005, +646
H5NO (Pbca) -0.638, +649
H5NO (P212121) -0.637, +649
K2O3 (I-43d) -0.999, +650
K4N2O5 (Immm) -0.998, +653
K2AuO2 (I4/mmm) -0.976, +665
Zn2Au7 (P-3m1) -0.110, +668
Cs2O3 (I-43d) -1.014, +676
Cs3KO6 (R-3c) -1.002, +678
Cs2Zn2O3 (P43212) -1.524, +684
Cs4N2O5 (Ccce) -0.998, +690
ZnAu3 (Cmce) -0.172, +704
ZnAu3 (I41/acd) -0.172, +704
ZnAu3 (Cmcm) -0.166, +709
Cs2AuO2 (I4/mmm) -0.971, +711
ZnAu3 (P63/mmc) -0.161, +715
Cs3AuO3 (P21/c) -1.081, +721
Cs3AuO3 (P42/mnm) -1.067, +735
K3Zn2O4 (C2/c) -1.408, +742
K4Zn3O5 (C2/c) -1.494, +752
K2Au7 (R-3m) -0.139, +763
K4AuO4 (I4/m) -1.052, +771
Zn3Au8 (C2/m) -0.170, +785
K2ZnO2 (Ibam) -1.533, +808
K2ZnO2 (Pbcn) -1.533, +808
K3NO3 (I4cm) -1.049, +831
KO (Cmce) -1.216, +834
Zn2Au5 (C2/c) -0.166, +835
KO (Immm) -1.215, +835
H8N2O (Pc) -0.498, +841
CsH4NO (P21/c) -0.803, +847
KNO (P21/c) -0.800, +853
KO (P-62m) -1.196, +854
N2 (P213) 0.000, +858
N2 (Pa-3) 0.000, +858
N2 (P42/mnm) 0.000, +858
N2 (R-3c) 0.002, +859
Zn3Au7 (C2/m) -0.184, +867
KAu3 (R-3m) -0.145, +870
H8N2O (Pnma) -0.466, +873
K2ZnO2 (I4/mmm) -1.462, +879
Cs2ZnO2 (P21/c) -1.498, +884
Zn4Au9 (I4/m) -0.189, +888
Cs3NO3 (I4cm) -1.034, +891
K5AuO4 (P4/n) -1.147, +900
CsNO (P21/c) -0.788, +900
CsKO2 (C2/c) -1.172, +904
CsO (Immm) -1.197, +905
Cs2ZnO2 (Ibam) -1.474, +908
CsO (Cmce) -1.185, +918
K3AuO2 (P41212) -1.119, +925
Cs2ZnO2 (P21/c) -1.451, +931
CsK2AuO2 (Pnma) -1.127, +934
CsO (P-62m) -1.167, +936
CsAu3 (R-3m) -0.100, +940
CsAu3 (C2/m) -0.099, +941
K3AuO2 (P42/mnm) -1.101, +942
Cs2ZnO2 (I4/mmm) -1.436, +947
ZnAu2 (Cmcm) -0.202, +966
ZnAu2 (I4/mmm) -0.196, +971
ZnAu2 (Immm) -0.196, +971
Cs3AuO2 (P21/c) -1.115, +980
Cs2K4Zn2O5 (C2/m) -1.460, +985
Cs3AuO2 (P42/mnm) -1.068, +1027
Cs6Zn2O5 (Cm) -1.421, +1055
Cs3H3O2 (C2/m) -1.121, +1059
K4ZnO3 (P-1) -1.415, +1068
Cs2HAuO (P21/m) -0.927, +1071
Zn3Au5 (Ibam) -0.226, +1087
CsK2Au7 (Amm2) -0.139, +1089
K3Au7 (Cmmm) -0.127, +1091
Cs3Au7 (Cmmm) -0.156, +1093
Cs4ZnO3 (P21/c) -1.396, +1139
H3N (P213) -0.287, +1143
H3N (P212121) -0.284, +1146
KAu2 (P63/mmc) -0.182, +1171
Zn2Au3 (Fdd2) -0.228, +1173
KAu2 (Fd-3m) -0.178, +1175
K6ZnO4 (P63mc) -1.367, +1181
Zn3Au4 (R-3) -0.232, +1269
Zn5Au7 (C2/m) -0.183, +1276
CsAu2 (C2/m) -0.098, +1290
K5Au3O2 (Pbam) -0.734, +1304
KH8N3 (C2221) -0.316, +1318
CsH8N3 (C2221) -0.305, +1338
Cs5Au3O2 (Pbam) -0.748, +1341
Zn4Au5 (P63/mcm) -0.212, +1345
CsZnO (Immm) -1.218, +1351
ZnH4N2 (I41/acd) -0.316, +1356
Cs4Au7 (C2/m) -0.140, +1374
CsH3AuN (C2/c) -0.251, +1396
Zn5Au6 (P63/mcm) -0.194, +1398
CsH5N2 (Pnma) -0.332, +1416
CsH5N2 (Pnma) -0.318, +1430
K2Au3 (Cmce) -0.183, +1441
K2Au3 (Immm) -0.181, +1443
Cs3H12N5 (I213) -0.337, +1474
Cs2Au3 (Immm) -0.185, +1480
CsKAu3 (Imm2) -0.164, +1480
K7Au5O2 (Immm) -0.554, +1481
ZnAu (P213) -0.261, +1491
ZnAu (Pm-3m) -0.260, +1491
ZnAu (P31m) -0.260, +1491
ZnAu (Pmma) -0.260, +1491
Cs7Au5O2 (Immm) -0.596, +1492
K2ZnH8N4 (P-1) -0.357, +1512
K2ZnH8N4 (P21/c) -0.354, +1514
CsN4 (C2/m) 0.004, +1523
Cs3H15N4 (I-43d) -0.296, +1533
K2O (Fm-3m) -1.182, +1538
K2O (Pbca) -1.182, +1538
K2O (Immm) -1.182, +1538
Cs2H6Au3 (C2/m) -0.079, +1562
K3Au4 (Cmcm) -0.146, +1594
Cs8Au11 (P1) -0.154, +1599
KZn2Au3 (Cmcm) -0.233, +1612
CsZn2Au3 (Cmcm) -0.240, +1621
H2 (Cmce) 0.000, +1621
H2 (I4/mmm) 0.001, +1622
CsK3O2 (Pn-3m) -1.115, +1623
H2 (P63/mmc) 0.003, +1624
H2 (I4/mmm) 0.003, +1625
Cs3Au4 (C2/m) -0.146, +1638
CsK5O3 (C2/m) -1.092, +1639
CsKO (R3m) -1.112, +1643
CsH3Au (I4/mmm) -0.157, +1649
Cs2O (R-3m) -1.138, +1651
Cs2O (P-3m1) -1.137, +1652
Cs3Au4 (Immm) -0.131, +1653
CsH2Au (P21/m) -0.193, +1658
KH2Au (Cmc21) -0.164, +1662
KN3 (I4/mcm) 0.004, +1662
KH3Au (I4/mmm) -0.121, +1664
KH2Au (R-3m) -0.152, +1674
CsN3 (I4/mcm) -0.006, +1678
Zn6Au5 (Immm) -0.232, +1678
CsH2Au (R-3m) -0.172, +1680
KH2N (P21/m) -0.358, +1682
KN3 (P4/mmm) 0.028, +1686
Cs2O (Pnma) -1.103, +1687
KN3 (C2/m) 0.030, +1688
KN3 (R-3m) 0.030, +1688
K3AuO (Pm-3m) -0.752, +1692
CsN3 (P4/mmm) 0.013, +1697
Cs2O (P21/c) -1.092, +1697
KH2N (Fddd) -0.340, +1700
K5AuO2 (Cmcm) -0.844, +1704
Cs3AuO (P63/mmc) -0.797, +1709
Zn5Au4 (P-1) -0.234, +1712
K8Au2O3 (C2/m) -0.794, +1714
CsH2N (P21/m) -0.349, +1717
CsN3 (C2/m) 0.034, +1718
CsN3 (R-3m) 0.035, +1719
K10Au4O3 (I4/mmm) -0.672, +1724
CsH2N (Fddd) -0.334, +1731
Cs5AuO2 (Cmcm) -0.878, +1735
K7Au3O2 (I4/mmm) -0.638, +1737
CsZnAu2 (R-3m) -0.179, +1737
Cs5Au6 (Cmmm) -0.152, +1740
KHAu (C2/m) -0.144, +1749
K3AuO (P63/mmc) -0.684, +1760
Zn4Au3 (Immm) -0.236, +1766
K4Au2O (I4/mmm) -0.555, +1770
Cs4Au2O (C2/m) -0.595, +1789
Cs7Au3O2 (Cmmm) -0.642, +1793
Cs6Au4O (P4/mnc) -0.471, +1804
KZn4Au4 (I4/m) -0.198, +1810
CsZn4Au4 (I4/m) -0.207, +1812
K12Au3O4 (Im-3m) -0.760, +1813
Cs6Au4O (R-3c) -0.445, +1829
K6Au4O (P4/mnc) -0.384, +1834
Cs5Au3O (I4/mcm) -0.479, +1838
Zn3Au2 (Cmcm) -0.245, +1857
Zn7Au5 (C2/m) -0.181, +1863
Cs8Au6O (R-3) -0.353, +1870
K8Au6O (R-3) -0.289, +1878
CsAu (Pm-3m) -0.197, +1885
KAu (P63/mmc) -0.145, +1885
CsAu (Cmcm) -0.194, +1887
Cs12Au5O3 (P-62m) -0.616, +1888
Cs4KAu5 (P4/mmm) -0.178, +1893
KAu (Cmcm) -0.133, +1897
Cs5KAu6 (Immm) -0.175, +1898
K2H5N (Cm) -0.235, +1900
K2H5Au (I4mm) -0.125, +1903
Cs3KAu4 (Pmmm) -0.163, +1905
CsN2 (I4/mmm) -0.052, +1907
CsK2Au3 (P4/mmm) -0.136, +1911
CsKAu2 (Amm2) -0.141, +1914
CsK4Au5 (P4/mmm) -0.126, +1914
KAu (Pm-3m) -0.113, +1917
Cs3H4Au2 (Immm) -0.191, +1917
Cs2H5Au (I4mm) -0.132, +1922
KN2 (I4/mmm) -0.003, +1922
Cs2H5N (Cm) -0.238, +1923
CsK3Au4 (R-3m) -0.116, +1926
CsKN4 (I41/amd) -0.016, +1926
Zn8Au5 (I-43m) -0.219, +1936
KN2 (Immm) 0.013, +1938
K6AuO2 (C2/m) -0.755, +1960
K3Zn2Au4 (C2/m) -0.165, +1967
K7Au2O2 (C2/m) -0.619, +1972
Zn5Au3 (I4/mcm) -0.206, +1983
K2H3Au (C2/c) -0.167, +1997
Cs6AuO2 (R3) -0.784, +2001
Cs8Au3O2 (C2/m) -0.543, +2025
K14Au6O3 (P3) -0.442, +2035
Cs5O2 (C2/c) -0.948, +2037
Cs8Au5O (I-4) -0.344, +2038
Cs7Au4O (C2/m) -0.391, +2041
K7Au4O (C2/m) -0.328, +2043
K6Au3O (R-3) -0.367, +2073
Cs4H5Au2 (P2/m) -0.173, +2078
K9Au3O2 (P-3m1) -0.537, +2079
Cs6HAu5 (C2/m) -0.137, +2080
K3ZnAu3 (C2/m) -0.139, +2101
Zn2Au (Pnma) -0.234, +2101
K6Au5 (Immm) -0.105, +2109
Cs2K3Au4 (P21/c) -0.168, +2110
Cs6Au3O (Cmc21) -0.389, +2113
Cs9Au3O2 (P-3m1) -0.567, +2115
K5Au4 (P21/c) -0.130, +2125
Cs5Au4 (Pnma) -0.186, +2127
K5Au4 (C2/m) -0.126, +2129
Cs4K2Au5 (Ibam) -0.113, +2139
Cs2H2Au (I4/mmm) -0.170, +2144
Cs5Au4 (C2/m) -0.168, +2145
K3H4Au (Pmmn) -0.188, +2145
Cs4ZnAu4 (I-42m) -0.092, +2148
Cs5Au2O (Cmcm) -0.459, +2148
Cs4AuO (Cmc21) -0.631, +2151
Cs6Au5 (C2/m) -0.119, +2152
Cs3K2Au4 (C2/m) -0.132, +2157
K3H3N2 (Pm) -0.179, +2166
Cs5KAu5 (C2/m) -0.095, +2166
K2ZnAu2 (Immm) -0.157, +2168
CsH3 (Cmcm) -0.088, +2169
Cs8HAu6 (R-3) -0.149, +2180
Cs4KAu4 (P42/n) -0.119, +2182
K12Au5O2 (C2/m) -0.383, +2185
Cs2N3 (I-43d) 0.010, +2190
K2Zn12Au7 (P-6) -0.198, +2191
CsK4Au4 (P42/n) -0.073, +2193
Cs12Au5O2 (C2/m) -0.431, +2202
K3O (P-1) -0.850, +2205
Cs4Au3 (I-43d) -0.170, +2209
K4Au3 (P-3) -0.108, +2212
Cs2K2Au3 (Cmmm) -0.135, +2214
K12Au7O (R-3) -0.224, +2214
K3Zn4Au4 (I-43m) -0.160, +2220
Cs12Au7O (R-3) -0.276, +2224
K3O (P63/mcm) -0.826, +2229
CsK2O (P-1) -0.851, +2230
Cs6HAu4 (P4/mnc) -0.181, +2237
K7Au3O (Cmcm) -0.339, +2248
Cs2ZnAu2 (C2/m) -0.114, +2252
Cs3KAu3 (C2/m) -0.112, +2252
KZn12Au6 (R-3m) -0.170, +2256

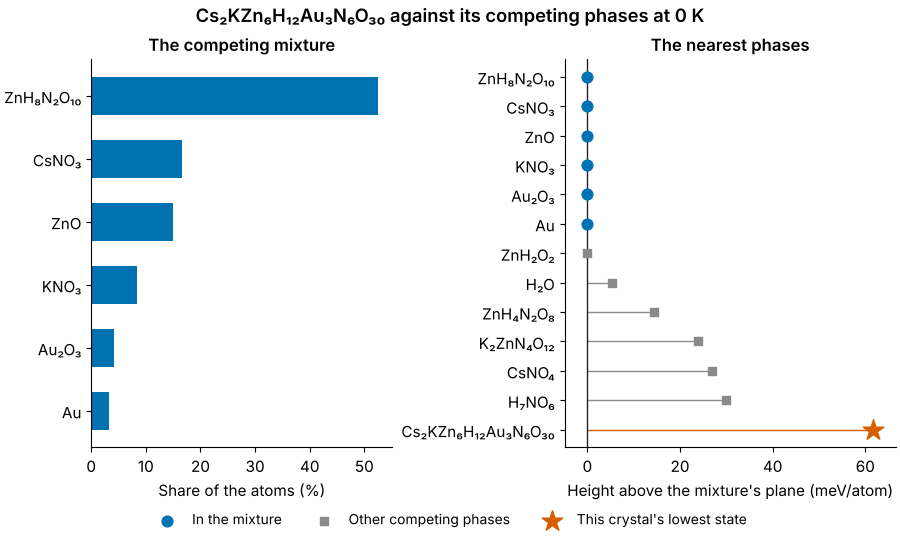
At 0 K the lowest state of Cs2KZn6H12Au3N6O30 lies 61.7 meV/atom above the lowest mixture of the competing phases that were tried, which by shares of the atoms is 53% ZnH8N2O10, 17% CsNO3, 15% ZnO, 8.3% KNO3, 4.2% Au2O3 and 3.3% Au. On the right, the lowest form of each nearby phase is set against a plane through the mixture's energies. With fewer phases than elements that plane isn't unique, so the other phases' heights depend on its choice.

## The polymorphs against temperature

A polymorph is one ordered structure, or one framework with all its orderings, and states of nearly the same structure count as one. Its free energy is its static energy, with the free energy of its own orderings if it has any, plus harmonic vibrations, which for a framework are interpolated between those of up to three orderings. The symmetry copies of a framework's lowest ordering don't count as entropy in it, though some may remain where its symmetry wasn't found. Polymorphs don't mix: at each temperature the crystal takes the one of lowest free energy. The harmonic estimate flatters floppy frameworks, above all when hot, and knows nothing of melting. Orderings are worked out for only a few frameworks at most, so any other polymorph has no entropy of mixing, and its free energy is an upper bound.

The polymorphs in order of free energy at 300 K, with the space group (at a tolerance of its own, so it can differ from the other tables') and the volume in Å³/atom of the lowest state, and the energy in meV per atom above the products: static, and then the free energy at 100, 300, 600 and 900 K:
F1, P1, 12.91: +61.7; +60.1, +62.3, +143.5, +235.5 (orderings of one framework)
S16, P1, 12.73: +63.9; +62.0, +63.9, +144.7, +236.2
F2, P1, 12.71: +63.2; +61.5, +64.2, +145.7, +237.7 (orderings of one framework)
F3, P1, 12.85: +63.3; +61.7, +64.3, +145.8, +237.8 (orderings of one framework)
S38, P1, 12.89: +65.1; +63.2, +65.3, +146.5, +238.5
S22, P1, 12.70: +64.4; +63.2, +65.6, +147.3, +239.9
S36, P1, 12.90: +65.0; +63.5, +65.6, +146.9, +239.2
S35, P1, 12.81: +65.0; +63.4, +65.9, +147.5, +239.9
S34, P1, 12.81: +65.0; +63.5, +66.1, +148.0, +240.8
S43, P1, 12.76: +65.6; +64.1, +66.3, +147.9, +240.4
S37, P1, 12.43: +65.0; +63.4, +66.4, +148.6, +241.6
S46, P1, 12.79: +65.7; +64.0, +66.4, +147.9, +240.1
S23, P1, 12.84: +64.6; +63.4, +66.4, +149.2, +242.9
S26, P1, 12.80: +64.6; +63.6, +66.5, +148.9, +242.3
S71, P1, 12.71: +67.1; +64.9, +66.7, +147.1, +238.3
S61, P1, 13.20: +66.8; +65.0, +66.7, +147.4, +239.0
S97, P1, 13.14: +68.3; +66.2, +67.8, +147.8, +238.6
S113, P1, 13.18: +68.9; +66.6, +68.0, +147.8, +238.2
S142, P1, 14.09: +70.0; +67.9, +68.8, +148.0, +238.0
S159, P1, 13.41: +70.2; +67.8, +69.2, +148.5, +238.3
S218, P1, 14.10: +71.5; +69.0, +69.6, +148.2, +237.5
S276, P1, 14.21: +73.1; +70.6, +71.0, +149.5, +238.7

Would Cs2KZn6H12Au3N6O30 split into other compounds? At each temperature in K, its lowest polymorph, that polymorph's free energy in meV per atom above the products', so that it splits where this is positive, and the reaction:
0 (static): S1, +61.7; 2 Cs2KZn6H12Au3N6O30 → 3 ZnH8N2O10 + Au2O3 + 9 ZnO + 4 CsNO3 + 2 KNO3 + 4 Au
100: F1, +60.1; 4 Cs2KZn6H12Au3N6O30 → 6 ZnH8N2O10 + 4 KNO3 + 18 ZnO + 8 CsNO3 + 12 Au + 3 O2 (gas)
200: F1, +61.1; 4 Cs2KZn6H12Au3N6O30 → 6 ZnH8N2O10 + 18 ZnO + 8 CsNO3 + 12 Au + 4 KNO3 + 3 O2 (gas)
300: F1, +62.3; 4 Cs2KZn6H12Au3N6O30 → 6 ZnH8N2O10 + 18 ZnO + 8 CsNO3 + 12 Au + 4 KNO3 + 3 O2 (gas)
450: F1, +96.4; 2 Cs2KZn6H12Au3N6O30 → 12 ZnO + 4 CsNO3 + 6 Au + 2 KNO3 + 12 H2O (gas) + 9 O2 (gas) + 3 N2 (gas)
600: F1, +143.5; 2 Cs2KZn6H12Au3N6O30 → 12 ZnO + 4 CsNO3 + 6 Au + 2 KNO3 + 12 H2O (gas) + 9 O2 (gas) + 3 N2 (gas)
750: F1, +189.9; 2 Cs2KZn6H12Au3N6O30 → 12 ZnO + 4 CsNO3 + 6 Au + 2 KNO3 + 12 H2O (gas) + 9 O2 (gas) + 3 N2 (gas)
900: F1, +235.5; 2 Cs2KZn6H12Au3N6O30 → 12 ZnO + 4 CsNO3 + 6 Au + 2 KNO3 + 12 H2O (gas) + 9 O2 (gas) + 3 N2 (gas)

In this potential, at 100, 200 and 300 K Cs2KZn6H12Au3N6O30 is unstable, and would split into Au, CsNO3, KNO3, ZnH8N2O10, ZnO and O2 gas; at 450, 600, 750 and 900 K it is unstable, and would split into Au, CsNO3, KNO3, ZnO, H2O gas, N2 gas and O2 gas. The products are the lowest mixture of the competing phases at each temperature, as ordered harmonic solids or ideal gases at 1 bar. There are no liquids, so a temperature at which a gas appears is rough. They form no solid solutions, which flatters a hot crystal. Nothing here says how fast it would split. ZnH8N2O10 had over 1% of imaginary modes in a small supercell, which were counted as real, so the products' free energy is rough. At 300 K, the form of KNO3 that is used had over 1% of imaginary modes in a small supercell, so the products' free energy is rough.

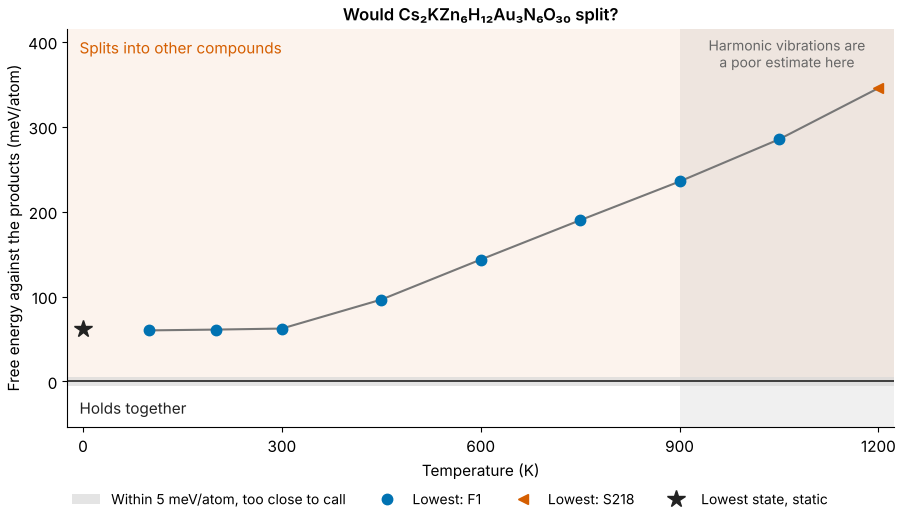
The free energy of the lowest polymorph against the lowest products at each temperature, in the learned potential with harmonic vibrations on both sides. It lies at +62.3 meV/atom at 300 K and +235.5 at 900 K. The products are Au, CsNO3, KNO3, ZnH8N2O10, ZnO and O2 gas at 300 K, and Au, CsNO3, KNO3, ZnO, H2O gas, N2 gas and O2 gas at 900 K. By 1200 K they are Au, CsOH, K2Zn6O7, ZnO, H2O gas, N2 gas and O2 gas. They form no solid solutions, and nothing is allowed to melt.
